# Piezoelectricity, polarisation and second harmonics: CsPoF3, polymorph S39

The nominal charges in CsPoF3 are Cs +1, Po +2 and F -1.

## Strained cells

The point group 1 has no inversion centre, so a strain can polarise the crystal. The relaxed cell was strained in each of the six ways, in both senses, with the atoms held at their fractional places. Each cell gave its polarisation as a Berry phase, its stress and its forces, in r²SCAN+rVV10 in our DFT code, on a mesh of 6×5×3 k-points. Shears are engineering strains, and a positive stress is a tension. The phases are along the cell's three vectors, in cycles, and only their changes mean anything. For each cell our DFT code printed the axis, the mesh, and the electronic, ionic and total phases, and returned the stress in GPa, as xx, yy, zz, yz, xz and xy, and the forces in eV/Å:

```
strain xx +1%
b1 6×5×3 0.13630892 208.86502486 209.00133378
b2 6×5×3 0.67171204 207.97862446 208.65033650
b3 6×5×3 -0.06296621 223.06213434 222.99916813
stress 0.8511 0.3268 0.4463 0.0372 0.0024 0.0142
F1 0.13399 -0.00796 0.07537
F2 -0.12501 0.01992 -0.06623
F3 0.07105 -0.00959 -0.06433
F4 -0.02619 -0.02459 -0.03360
F5 0.07648 0.00669 -0.06658
F6 -0.07658 -0.00055 0.05975
F7 0.12529 -0.00698 -0.08973
F8 0.01371 -0.03412 0.00268
F9 -0.11593 0.01554 0.07818
F10 -0.04916 -0.02851 0.05073
F11 -0.11605 0.01427 -0.07907
F12 0.12354 -0.00904 0.09255
F13 0.04237 -0.00271 0.04066
F14 -0.11050 -0.04699 -0.06849
F15 0.07944 0.04767 0.04992
F16 0.04323 -0.04793 -0.00464
F17 0.05031 0.03754 -0.05134
F18 -0.06668 -0.03218 0.07233
F19 0.07757 0.03617 -0.04589
F20 -0.10330 -0.05104 -0.00399
F21 0.07251 0.04550 0.06176
F22 -0.09466 -0.03627 0.06574
F23 -0.08791 -0.04327 -0.08585
F24 0.14587 -0.00705 0.00634
Cs1 0.00153 -0.00222 -0.00226
Cs2 -0.00422 0.00454 0.00909
Cs3 -0.00184 -0.00275 -0.00196
Cs4 -0.00381 0.00322 0.00272
Cs5 0.00103 0.00014 0.00269
Cs6 0.00363 -0.00324 -0.00813
Cs7 -0.01375 0.01881 -0.00048
Cs8 0.01781 -0.01843 0.00041
Po1 -0.04706 0.09374 -0.00942
Po2 0.02786 0.00257 0.01562
Po3 -0.00923 0.02646 0.02838
Po4 0.00847 -0.02556 -0.02916
Po5 0.05848 -0.02299 -0.02168
Po6 -0.12003 0.08983 0.01777
Po7 -0.02063 0.02314 0.03541
Po8 0.01837 -0.02183 -0.03528

strain xx -1%
b1 6×5×3 0.13564250 208.86502486 209.00066736
b2 6×5×3 0.67029748 207.97862446 208.64892194
b3 6×5×3 -0.06295041 223.06213434 222.99918392
stress -0.9042 -0.3416 -0.4887 -0.0393 -0.0036 -0.0148
F1 -0.14354 0.00759 -0.08488
F2 0.13385 -0.02070 0.07530
F3 -0.07148 0.01220 0.06665
F4 0.02654 0.02480 0.03709
F5 -0.07956 -0.00661 0.07306
F6 0.07996 0.00035 -0.06593
F7 -0.13179 0.00696 0.09663
F8 -0.01301 0.03411 -0.00346
F9 0.12250 -0.01659 -0.08492
F10 0.04881 0.02782 -0.05219
F11 0.12164 -0.01491 0.08550
F12 -0.12939 0.00909 -0.10055
F13 -0.04326 0.00392 -0.04438
F14 0.11573 0.05174 0.07500
F15 -0.08235 -0.05174 -0.05396
F16 -0.04454 0.04779 0.00495
F17 -0.05206 -0.03894 0.05539
F18 0.06849 0.03474 -0.07786
F19 -0.07988 -0.03781 0.04633
F20 0.10770 0.05110 0.00373
F21 -0.07383 -0.04654 -0.06492
F22 0.09713 0.03777 -0.06714
F23 0.08996 0.04481 0.09093
F24 -0.15543 0.01171 -0.00645
Cs1 -0.00177 0.00159 0.00277
Cs2 0.00478 -0.00389 -0.01060
Cs3 0.00080 0.00209 0.00202
Cs4 0.00553 -0.00243 -0.00309
Cs5 -0.00126 0.00108 -0.00294
Cs6 -0.00427 0.00314 0.00953
Cs7 0.01463 -0.02246 0.00140
Cs8 -0.01816 0.02108 -0.00082
Po1 0.05005 -0.09651 0.00540
Po2 -0.03203 -0.00213 -0.01155
Po3 0.00740 -0.02708 -0.02948
Po4 -0.00648 0.02563 0.03022
Po5 -0.06182 0.02221 0.01690
Po6 0.12798 -0.09339 -0.01342
Po7 0.02043 -0.02375 -0.03719
Po8 -0.01802 0.02213 0.03690

strain yy +1%
b1 6×5×3 0.13562308 208.86502486 209.00064794
b2 6×5×3 0.66752283 207.97862446 208.64614729
b3 6×5×3 -0.06297465 223.06213434 222.99915969
stress 0.3222 0.9078 0.3550 -0.0478 -0.0434 -0.0375
F1 0.03343 0.00056 0.02356
F2 -0.04496 0.00870 -0.02659
F3 0.02670 -0.03036 -0.04434
F4 0.00306 -0.03244 -0.04522
F5 0.01002 0.00051 -0.01955
F6 -0.01897 0.00888 0.02863
F7 0.03500 0.00196 -0.01713
F8 0.04490 -0.27466 0.01703
F9 -0.05013 0.00978 0.02437
F10 -0.01453 -0.05455 0.05633
F11 -0.04094 0.01622 -0.03580
F12 0.03201 -0.00748 0.02369
F13 0.00886 -0.03360 0.04012
F14 -0.03546 -0.04677 -0.03350
F15 0.05359 0.06573 0.04684
F16 0.06782 -0.24536 -0.01752
F17 0.03082 0.02440 -0.03779
F18 -0.01685 -0.01035 0.01494
F19 0.05076 0.07644 -0.06213
F20 -0.02611 -0.06922 0.00235
F21 0.04116 0.05804 0.05698
F22 -0.03856 -0.05332 0.04546
F23 -0.02850 -0.04539 -0.03282
F24 0.02402 -0.02421 -0.00509
Cs1 -0.00366 0.00781 0.00255
Cs2 -0.01086 -0.00239 0.01276
Cs3 -0.01320 -0.00969 0.00572
Cs4 0.00936 0.00817 -0.00544
Cs5 0.00181 -0.00953 -0.00291
Cs6 0.00963 0.00902 -0.01479
Cs7 -0.01959 -0.02012 0.00929
Cs8 0.02396 0.02562 -0.00866
Po1 0.02660 0.19086 -0.00857
Po2 -0.10801 0.11932 0.03151
Po3 -0.03000 -0.03688 0.07251
Po4 0.02989 0.03796 -0.07073
Po5 -0.05032 0.17455 -0.02409
Po6 -0.01479 0.16195 -0.00037
Po7 -0.02479 -0.03419 0.06070
Po8 0.02682 0.03400 -0.06232

strain yy -1%
b1 6×5×3 0.13635971 208.86502486 209.00138457
b2 6×5×3 0.67454964 207.97862446 208.65317410
b3 6×5×3 -0.06294178 223.06213434 222.99919256
stress -0.3464 -0.9730 -0.3888 0.0553 0.0504 0.0379
F1 -0.03556 0.00043 -0.02582
F2 0.04669 -0.00994 0.02859
F3 -0.02762 0.02947 0.04847
F4 -0.00233 0.03478 0.05314
F5 -0.01117 0.00081 0.02093
F6 0.02023 -0.00985 -0.02996
F7 -0.03680 -0.00178 0.01643
F8 -0.05116 0.30166 -0.01989
F9 0.05286 -0.01052 -0.02403
F10 0.01539 0.05920 -0.06232
F11 0.04269 -0.01594 0.03492
F12 -0.03358 0.00726 -0.02302
F13 -0.00995 0.03360 -0.04689
F14 0.03650 0.04924 0.03648
F15 -0.05577 -0.06871 -0.05006
F16 -0.07716 0.26666 0.02020
F17 -0.03251 -0.02359 0.03904
F18 0.01736 0.01075 -0.01549
F19 -0.05263 -0.08011 0.06442
F20 0.03163 0.07665 -0.00284
F21 -0.04251 -0.05927 -0.05831
F22 0.03901 0.05521 -0.04624
F23 0.02915 0.04675 0.03312
F24 -0.02609 0.02112 0.00594
Cs1 0.00362 -0.00924 -0.00202
Cs2 0.01167 0.00346 -0.01408
Cs3 0.01262 0.01059 -0.00678
Cs4 -0.00863 -0.00866 0.00625
Cs5 -0.00182 0.01138 0.00276
Cs6 -0.01040 -0.00983 0.01600
Cs7 0.02171 0.02080 -0.00969
Cs8 -0.02551 -0.02757 0.00956
Po1 -0.01918 -0.20433 0.00208
Po2 0.10987 -0.13113 -0.02768
Po3 0.03104 0.03967 -0.07800
Po4 -0.03086 -0.04142 0.07623
Po5 0.05228 -0.18854 0.02099
Po6 0.01914 -0.17923 0.00620
Po7 0.02585 0.03736 -0.06531
Po8 -0.02807 -0.03719 0.06668

strain zz +1%
b1 6×5×3 0.13599248 208.86502486 209.00101734
b2 6×5×3 0.67228818 207.97862446 208.65091263
b3 6×5×3 -0.06292875 223.06213434 222.99920559
stress 0.4488 0.3620 0.8720 -0.0167 -0.0512 0.0254
F1 0.08475 0.00196 0.09263
F2 -0.06678 0.00264 -0.08143
F3 0.05022 -0.01610 -0.11916
F4 -0.02160 -0.03343 -0.13175
F5 0.06932 0.00627 -0.11411
F6 -0.05936 0.01133 0.10042
F7 0.08759 -0.00281 -0.13095
F8 0.00979 -0.02895 0.01173
F9 -0.06522 0.01083 0.11282
F10 -0.03410 -0.03836 0.11829
F11 -0.07723 0.02236 -0.08723
F12 0.08670 -0.00992 0.09500
F13 0.03591 -0.01510 0.13141
F14 -0.07255 -0.03955 -0.08931
F15 0.05530 0.03558 0.08095
F16 0.00721 -0.03001 -0.01275
F17 0.04614 0.04247 -0.09758
F18 -0.06435 -0.03211 0.11157
F19 0.05237 0.04783 -0.11522
F20 -0.03212 -0.02560 -0.00592
F21 0.05709 0.06087 0.09220
F22 -0.07899 -0.05374 0.13856
F23 -0.07167 -0.05410 -0.10163
F24 0.04068 -0.00420 0.00601
Cs1 0.00113 -0.00233 0.00045
Cs2 -0.00993 -0.00081 0.01002
Cs3 0.01067 0.00255 0.01367
Cs4 -0.01046 -0.00201 -0.01362
Cs5 -0.00301 0.00723 0.00030
Cs6 0.00896 0.00390 -0.01065
Cs7 -0.00419 -0.00074 0.00701
Cs8 0.00412 0.00195 -0.00662
Po1 -0.01490 0.09720 0.01803
Po2 0.00621 -0.02680 -0.01413
Po3 -0.05165 -0.01269 0.06321
Po4 0.05135 0.01079 -0.06377
Po5 0.00239 -0.02711 0.01478
Po6 -0.03098 0.09190 -0.02295
Po7 -0.05394 -0.01885 0.05975
Po8 0.05518 0.01764 -0.05998

strain zz -1%
b1 6×5×3 0.13597759 208.86502486 209.00100245
b2 6×5×3 0.66971792 207.97862446 208.64834238
b3 6×5×3 -0.06298964 223.06213434 222.99914470
stress -0.4861 -0.3815 -0.9236 0.0193 0.0595 -0.0322
F1 -0.09190 -0.00181 -0.09462
F2 0.07223 -0.00297 0.08266
F3 -0.05161 0.01770 0.12216
F4 0.02241 0.03576 0.13816
F5 -0.07832 -0.00678 0.12261
F6 0.06720 -0.01187 -0.10746
F7 -0.09388 0.00325 0.13605
F8 -0.00964 0.02882 -0.01335
F9 0.07032 -0.01208 -0.11730
F10 0.03441 0.04008 -0.12139
F11 0.08255 -0.02231 0.08936
F12 -0.09256 0.00943 -0.09819
F13 -0.03783 0.01632 -0.13738
F14 0.07785 0.04347 0.09093
F15 -0.05982 -0.03883 -0.08182
F16 -0.00737 0.02984 0.01408
F17 -0.05235 -0.04648 0.10412
F18 0.07156 0.03664 -0.11934
F19 -0.05606 -0.05147 0.11905
F20 0.03293 0.02557 0.00406
F21 -0.06147 -0.06408 -0.09516
F22 0.08406 0.05772 -0.14341
F23 0.07700 0.05731 0.10543
F24 -0.04100 0.00436 -0.00418
Cs1 -0.00151 0.00173 0.00003
Cs2 0.01098 0.00169 -0.01021
Cs3 -0.01256 -0.00281 -0.01502
Cs4 0.01256 0.00238 0.01483
Cs5 0.00345 -0.00673 -0.00055
Cs6 -0.01002 -0.00425 0.01084
Cs7 0.00453 -0.00006 -0.00746
Cs8 -0.00371 -0.00218 0.00759
Po1 0.02019 -0.10138 -0.02565
Po2 -0.00999 0.02859 0.02237
Po3 0.05318 0.01265 -0.06361
Po4 -0.05284 -0.01097 0.06414
Po5 -0.00006 0.03054 -0.02204
Po6 0.02852 -0.09783 0.02966
Po7 0.05633 0.01938 -0.06086
Po8 -0.05775 -0.01833 0.06083

strain yz +2%
b1 6×5×3 0.13584960 208.86502486 209.00087446
b2 6×5×3 0.67070390 207.97862446 208.64932835
b3 6×5×3 -0.06339520 223.06213434 222.99873914
stress 0.0604 -0.1254 -0.0617 0.5901 0.0593 -0.1050
F1 0.01232 0.02921 0.01586
F2 0.01271 -0.01056 -0.00068
F3 0.01841 -0.06547 -0.01753
F4 -0.00609 -0.07396 -0.04809
F5 -0.03340 -0.00960 0.02074
F6 0.00395 -0.00588 0.02780
F7 0.01616 -0.02265 0.00329
F8 -0.00747 0.04029 -0.05865
F9 -0.03925 0.01235 0.01761
F10 0.02101 0.09918 -0.06067
F11 0.02503 -0.02914 0.03414
F12 0.00619 0.02679 -0.00076
F13 -0.02171 0.06667 -0.02627
F14 -0.05191 -0.06339 -0.05671
F15 0.05617 0.05817 0.05454
F16 0.01059 -0.03754 -0.05813
F17 -0.04810 -0.02039 0.08414
F18 0.02912 0.01190 -0.05330
F19 -0.08612 -0.09146 0.08443
F20 -0.00742 0.00799 -0.02854
F21 0.05994 0.07907 0.09705
F22 0.09317 0.09334 -0.09337
F23 -0.05289 -0.06004 -0.08073
F24 0.00695 -0.01085 0.00234
Cs1 0.00298 0.00053 0.00800
Cs2 -0.01267 0.04303 -0.00456
Cs3 -0.00808 0.01810 0.00581
Cs4 0.00720 -0.01559 -0.00270
Cs5 -0.00463 -0.00085 -0.00017
Cs6 0.00962 -0.04577 0.01251
Cs7 -0.00499 0.02022 -0.00046
Cs8 0.00405 -0.02174 0.00044
Po1 -0.01948 -0.02525 0.20922
Po2 0.00081 0.07877 -0.14559
Po3 -0.02681 0.19378 -0.03184
Po4 0.03100 -0.19217 0.02784
Po5 0.02278 -0.08481 -0.14977
Po6 -0.01643 0.00893 0.21135
Po7 -0.01963 0.15144 -0.03871
Po8 0.01689 -0.15268 0.04012

strain yz -2%
b1 6×5×3 0.13611364 208.86502486 209.00113850
b2 6×5×3 0.67113193 207.97862446 208.64975639
b3 6×5×3 -0.06251554 223.06213434 222.99961880
stress -0.0926 0.0807 0.0102 -0.5833 -0.0501 0.0968
F1 -0.01431 -0.03111 -0.01892
F2 -0.01237 0.01178 0.00314
F3 -0.02406 0.06806 0.02282
F4 0.00870 0.08586 0.05957
F5 0.03231 0.00980 -0.01746
F6 -0.00394 0.00468 -0.02971
F7 -0.01936 0.01762 -0.00338
F8 0.00778 -0.03845 0.05707
F9 0.04345 -0.00783 -0.01747
F10 -0.01851 -0.08680 0.05312
F11 -0.02075 0.03020 -0.03480
F12 -0.01043 -0.02883 0.00065
F13 0.01491 -0.06380 0.01713
F14 0.05719 0.06360 0.06138
F15 -0.06161 -0.05889 -0.05954
F16 -0.00887 0.03873 0.05919
F17 0.04320 0.02159 -0.07740
F18 -0.02597 -0.01446 0.04902
F19 0.07634 0.08733 -0.07797
F20 0.00609 -0.00771 0.02849
F21 -0.06898 -0.08544 -0.10464
F22 -0.08405 -0.09165 0.08723
F23 0.06040 0.06354 0.08602
F24 -0.00503 0.01082 -0.00229
Cs1 -0.00276 -0.00227 -0.00812
Cs2 0.01407 -0.04257 -0.00035
Cs3 0.00716 -0.01843 -0.00895
Cs4 -0.00616 0.01627 0.00553
Cs5 0.00407 0.00358 0.00059
Cs6 -0.01064 0.04410 -0.00753
Cs7 0.00684 -0.01974 -0.00134
Cs8 -0.00551 0.02016 0.00179
Po1 0.00656 0.02729 -0.20720
Po2 0.02287 -0.08604 0.14600
Po3 0.03566 -0.18678 0.02122
Po4 -0.03943 0.18482 -0.01749
Po5 -0.01479 0.06185 0.14606
Po6 0.00751 -0.00156 -0.21027
Po7 0.02765 -0.14397 0.03037
Po8 -0.02525 0.14466 -0.03155

strain xz +2%
b1 6×5×3 0.13600833 208.86502486 209.00103319
b2 6×5×3 0.67113041 207.97862446 208.64975486
b3 6×5×3 -0.06285070 223.06213434 222.99928364
stress -0.0304 -0.1064 -0.1486 0.0537 0.7696 0.0712
F1 0.16704 -0.00422 0.13965
F2 -0.12361 0.01837 -0.10789
F3 -0.09698 0.02877 0.08137
F4 -0.04574 -0.00879 -0.04467
F5 -0.11287 -0.02177 0.13784
F6 0.10594 0.00268 -0.11553
F7 -0.20258 0.02453 0.17109
F8 0.01029 -0.00458 0.01632
F9 0.14739 -0.04399 -0.12036
F10 0.06775 0.02397 -0.05713
F11 -0.13385 0.02725 -0.11712
F12 0.15399 -0.00627 0.14229
F13 0.06075 -0.01553 0.06570
F14 -0.13423 -0.06608 -0.12837
F15 0.07788 0.06104 0.09539
F16 -0.01703 0.01324 0.01707
F17 -0.07353 -0.05201 0.07998
F18 0.10806 0.04333 -0.12700
F19 -0.06621 -0.08207 0.09133
F20 -0.00542 -0.01045 -0.04820
F21 0.08682 0.06680 0.09259
F22 0.12987 0.09790 -0.15418
F23 -0.12054 -0.06762 -0.13061
F24 0.00874 0.00170 0.05610
Cs1 -0.00168 0.00351 0.00019
Cs2 0.01387 -0.01116 -0.02098
Cs3 -0.00332 -0.00731 0.02849
Cs4 0.00493 0.00563 -0.02978
Cs5 0.00232 -0.00492 -0.00279
Cs6 -0.01344 0.01075 0.01817
Cs7 0.00101 -0.00685 0.00161
Cs8 -0.00041 0.00722 -0.00070
Po1 0.00447 -0.01748 -0.05887
Po2 0.00728 -0.01385 0.04287
Po3 0.07414 -0.03050 -0.10810
Po4 -0.07453 0.03209 0.10719
Po5 -0.02832 0.02443 0.02782
Po6 0.02325 -0.01708 -0.04247
Po7 0.08310 -0.02870 -0.10985
Po8 -0.08461 0.02804 0.11152

strain xz -2%
b1 6×5×3 0.13596863 208.86502486 209.00099349
b2 6×5×3 0.67076070 207.97862446 208.64938516
b3 6×5×3 -0.06307247 223.06213434 222.99906186
stress -0.0424 0.0811 0.0726 -0.0558 -0.7653 -0.0758
F1 -0.18957 0.00376 -0.15451
F2 0.14015 -0.02064 0.11911
F3 0.09143 -0.02252 -0.07714
F4 0.04984 0.00939 0.04958
F5 0.09783 0.01930 -0.11788
F6 -0.09190 -0.00310 0.09844
F7 0.18056 -0.02281 -0.15221
F8 -0.01104 0.00448 -0.01747
F9 -0.13104 0.03933 0.10687
F10 -0.06552 -0.02408 0.05520
F11 0.15103 -0.03181 0.13279
F12 -0.17382 0.00774 -0.16244
F13 -0.06633 0.01909 -0.07238
F14 0.15007 0.07734 0.14080
F15 -0.08660 -0.07047 -0.10359
F16 0.01455 -0.01243 -0.01561
F17 0.06718 0.04260 -0.06866
F18 -0.09680 -0.03334 0.10886
F19 0.05855 0.07543 -0.08520
F20 0.01134 0.01053 0.04928
F21 -0.09289 -0.07474 -0.10181
F22 -0.11631 -0.08902 0.14149
F23 0.13218 0.07617 0.14649
F24 -0.01422 -0.00215 -0.05729
Cs1 0.00101 -0.00385 0.00058
Cs2 -0.01260 0.01130 0.01883
Cs3 0.00102 0.00731 -0.03025
Cs4 -0.00218 -0.00528 0.03150
Cs5 -0.00168 0.00558 0.00234
Cs6 0.01234 -0.01073 -0.01620
Cs7 0.00003 0.00538 -0.00186
Cs8 0.00024 -0.00696 0.00151
Po1 0.00600 -0.00101 0.05484
Po2 -0.02065 0.02625 -0.03611
Po3 -0.07235 0.02496 0.10719
Po4 0.07261 -0.02683 -0.10626
Po5 0.00839 -0.00347 -0.03004
Po6 -0.00238 -0.00115 0.04341
Po7 -0.07896 0.02476 0.10648
Po8 0.08048 -0.02435 -0.10862

strain xy +2%
b1 6×5×3 0.13482308 208.86502486 208.99984794
b2 6×5×3 0.67300979 207.97862446 208.65163425
b3 6×5×3 -0.06291809 223.06213434 222.99921625
stress 0.0116 -0.0919 0.0406 -0.1034 0.0760 0.5236
F1 0.01317 0.04758 0.00696
F2 0.03115 -0.03959 0.01951
F3 -0.00843 0.04146 0.02200
F4 -0.03647 0.00877 -0.00485
F5 0.02107 0.00104 -0.04268
F6 0.00560 0.01141 0.00167
F7 0.00638 0.05384 0.00985
F8 -0.07786 0.09172 -0.00857
F9 0.02444 -0.05820 -0.04129
F10 -0.03858 -0.02201 0.02248
F11 0.01775 -0.03052 0.01847
F12 0.01314 0.03798 0.02438
F13 0.00423 0.00972 -0.01783
F14 -0.05801 -0.06890 -0.04123
F15 0.05995 0.06916 0.04568
F16 -0.10393 0.16347 0.01233
F17 0.05596 0.01966 -0.02939
F18 -0.04906 -0.02342 0.02535
F19 0.04030 0.06727 -0.06980
F20 -0.08475 -0.06346 -0.01014
F21 0.05533 0.05045 0.05289
F22 -0.04647 -0.07159 0.07440
F23 -0.04875 -0.05569 -0.05582
F24 -0.00731 0.05709 0.00199
Cs1 0.00125 -0.00905 0.00871
Cs2 0.01064 -0.01324 -0.00766
Cs3 -0.00485 -0.00192 -0.00628
Cs4 0.00129 -0.00093 0.00479
Cs5 -0.00792 0.00650 -0.01021
Cs6 -0.00913 0.01126 0.00376
Cs7 0.04285 -0.05457 -0.00621
Cs8 -0.03814 0.05767 0.00716
Po1 0.17064 0.03334 -0.01992
Po2 -0.04301 -0.21491 -0.00072
Po3 0.04773 -0.09507 -0.02282
Po4 -0.04506 0.09350 0.02694
Po5 -0.08889 -0.10031 0.00669
Po6 0.16941 -0.01318 0.00310
Po7 0.04179 -0.06957 -0.02721
Po8 -0.03740 0.07321 0.02353

strain xy -2%
b1 6×5×3 0.13715787 208.86502486 209.00218273
b2 6×5×3 0.66889217 207.97862446 208.64751663
b3 6×5×3 -0.06299702 223.06213434 222.99913732
stress -0.0463 0.0586 -0.0743 0.0983 -0.0710 -0.5272
F1 -0.01534 -0.04714 -0.01108
F2 -0.02968 0.03761 -0.01659
F3 0.00643 -0.03703 -0.01884
F4 0.03599 -0.00786 0.00800
F5 -0.02240 -0.00228 0.04459
F6 -0.00474 -0.00935 -0.00244
F7 -0.00738 -0.05408 -0.00799
F8 0.08082 -0.08619 0.00770
F9 -0.02246 0.05700 0.03888
F10 0.03762 0.02222 -0.02407
F11 -0.01708 0.03263 -0.01839
F12 -0.01362 -0.03944 -0.02548
F13 -0.00547 -0.00826 0.01423
F14 0.06480 0.07141 0.04966
F15 -0.06686 -0.07302 -0.05498
F16 0.10072 -0.15112 -0.01062
F17 -0.05869 -0.02204 0.03225
F18 0.05096 0.02565 -0.02811
F19 -0.04624 -0.06991 0.07656
F20 0.09124 0.07199 0.01043
F21 -0.05985 -0.05250 -0.05593
F22 0.05225 0.07263 -0.08035
F23 0.05324 0.05644 0.05900
F24 -0.00173 -0.05170 -0.00228
Cs1 -0.00184 0.00815 -0.00841
Cs2 -0.00966 0.01260 0.00573
Cs3 0.00522 0.00436 0.00505
Cs4 -0.00022 -0.00109 -0.00375
Cs5 0.00871 -0.00493 0.01018
Cs6 0.00815 -0.01014 -0.00174
Cs7 -0.03918 0.05630 0.00582
Cs8 0.03418 -0.06111 -0.00616
Po1 -0.17968 -0.04620 0.01511
Po2 0.05314 0.20223 0.00294
Po3 -0.04799 0.08811 0.01683
Po4 0.04516 -0.08700 -0.02145
Po5 0.10220 0.09428 -0.00685
Po6 -0.17614 0.01300 -0.00100
Po7 -0.04067 0.06363 0.02157
Po8 0.03609 -0.06788 -0.01800
```

A change of one cycle is a polarisation of one electron's charge times that vector over the volume. For the strain yy the phases change by -0.00074, -0.00703, -0.00003 over 2%. Multiplying by the unstrained vectors, dividing by 955.99 Å³ and by the strain, and taking 1 e/Å² as 16.022 C/m² gives 0.009, -0.049, 0.000 C/m² along x, y and z. Here and below a 3×6 matrix has the polarisation along x, y and z as rows and the strains xx, yy, zz, yz, xz and xy as columns. With the atoms held, and averaged over the symmetry, the piezoelectric tensor e in C/m² is:

```
 0.002   0.009  -0.005   0.001  -0.001  -0.012
 0.010  -0.049   0.018   0.000   0.001   0.014
 0.000   0.000   0.001  -0.005   0.001   0.000
```

Real atoms don't stay put. The strain's forces on them, Λ, shift them by Φ⁻¹Λ, where Φ is the force constants, and the Born charges turn those shifts into a polarisation. The shifts, in Å for a strain of 1, are the following for one atom of each site, along x, y and z:

| Site | xx | yy | zz | yz | xz | xy |
| --- | --- | --- | --- | --- | --- | --- |
| F1 | 0.95 -2.50 0.42 | 1.03 -0.02 0.71 | 3.48 1.74 -0.56 | -0.62 0.01 0.74 | -0.60 -0.12 0.62 | -1.08 2.13 0.25 |
| F2 | -0.34 2.71 -0.51 | -1.77 0.23 -0.55 | -2.99 -1.02 0.49 | 0.41 -0.45 -0.34 | 0.74 0.54 -0.88 | 1.52 -1.67 -0.27 |
| F3 | -1.68 -1.86 -3.23 | -0.86 0.72 -1.59 | 1.81 0.10 -3.00 | -0.10 -1.25 0.48 | -2.32 -0.49 1.23 | -0.89 1.28 -0.54 |
| F4 | -2.00 0.04 2.86 | -2.09 -1.33 1.72 | -2.76 -0.94 0.03 | 0.67 -0.33 -0.84 | 0.82 0.46 -0.94 | 0.36 -1.22 0.14 |
| F5 | 0.78 -0.19 2.00 | -0.49 -1.81 1.63 | -2.35 -1.20 0.52 | -0.19 0.44 -0.57 | 0.96 -0.20 -0.13 | 0.37 -0.48 0.06 |
| F6 | -1.10 -0.39 -1.75 | 0.31 1.35 -1.05 | 2.42 1.15 -0.35 | 0.13 -0.36 0.74 | -0.91 0.02 0.09 | -0.38 0.47 -0.33 |
| F7 | 4.90 2.16 0.42 | 4.08 2.66 0.87 | 3.79 2.10 -2.81 | -0.11 -0.95 0.86 | -3.30 -0.40 0.74 | -0.34 2.62 0.21 |
| F8 | 1.34 -0.78 -4.26 | 3.06 -2.07 -1.53 | 5.03 1.29 -1.53 | -0.61 -0.34 -0.74 | -1.39 -0.44 0.94 | -1.04 1.55 -0.31 |
| F9 | -4.58 -2.33 -0.09 | -4.81 -2.83 -0.04 | -3.65 -2.33 2.71 | 0.36 1.40 -0.65 | 2.95 -0.01 -0.91 | 0.77 -2.71 -0.22 |
| F10 | 1.85 1.15 3.24 | 0.35 -0.78 1.46 | -1.66 -0.91 3.09 | -0.05 1.16 -0.85 | 2.58 0.32 -1.06 | 0.75 -1.53 0.31 |
| F11 | 0.35 0.70 -2.84 | 1.67 2.13 -2.54 | 2.38 1.85 -1.77 | -0.90 -0.89 0.95 | -2.19 -0.49 -0.08 | 0.07 -0.67 -0.57 |
| F12 | -0.97 -0.08 3.37 | -1.62 -1.65 1.64 | -2.49 -1.72 1.88 | 1.22 0.44 -0.96 | 2.19 0.60 0.11 | -0.07 0.86 0.82 |
| F13 | 2.36 -0.45 -2.82 | 1.57 1.36 -1.86 | 2.65 0.72 0.04 | -0.39 0.67 0.35 | -0.94 -0.29 1.12 | -0.52 1.01 -0.38 |
| F14 | 0.00 0.31 -0.80 | 0.82 -3.23 -0.64 | -3.21 -0.58 0.06 | -0.51 -0.15 0.64 | 0.79 0.25 -1.07 | 0.17 -1.52 0.29 |
| F15 | -0.77 0.01 0.60 | 0.08 3.32 0.41 | 2.65 0.75 -0.12 | -0.21 0.75 -0.02 | -0.85 -0.16 1.02 | -0.49 1.42 -0.17 |
| F16 | -0.63 -0.07 3.90 | -0.42 -4.21 2.36 | -4.48 -1.47 1.52 | 0.33 0.28 -1.73 | 1.31 0.24 -0.05 | -0.17 0.00 0.86 |
| F17 | 0.41 0.76 1.52 | -1.54 -0.11 0.24 | -3.13 -0.61 0.14 | 0.47 0.39 0.31 | 0.69 0.29 -0.60 | 1.22 -0.40 0.34 |
| F18 | 0.28 -1.35 -1.68 | 2.13 -0.55 -1.02 | 3.25 0.32 -0.35 | -0.36 -0.42 0.03 | -0.71 -0.36 0.51 | -0.98 0.45 -0.17 |
| F19 | 5.53 -2.03 0.10 | 4.10 2.33 -0.29 | 4.27 -0.12 -2.45 | -1.20 -1.55 -0.35 | -2.01 -0.82 1.16 | -0.59 1.53 -0.03 |
| F20 | -2.06 -0.16 0.11 | 0.59 0.56 0.09 | 2.27 0.97 -0.86 | -0.25 -0.39 0.00 | -1.66 -0.40 0.21 | -1.20 -0.24 -0.08 |
| F21 | -1.11 0.23 2.85 | -3.10 0.94 2.03 | -2.92 0.32 1.60 | 0.63 0.54 0.32 | 2.64 0.74 -0.57 | 0.94 0.11 -0.23 |
| F22 | -5.99 1.63 -0.68 | -3.26 -2.19 -0.46 | -4.34 -0.28 2.39 | 2.05 1.29 0.78 | 2.09 0.90 -1.24 | 0.22 -1.32 0.40 |
| F23 | 1.02 0.79 -3.23 | 3.15 -0.92 -1.21 | 2.87 -0.28 -1.63 | -0.54 -0.33 -0.26 | -2.76 -0.86 0.49 | -0.72 -0.05 -0.25 |
| F24 | 2.02 1.10 -0.03 | -1.57 -0.08 -0.21 | -2.55 -0.53 0.86 | 0.39 0.14 -0.10 | 1.75 0.45 -0.23 | 0.74 -0.01 0.03 |
| Cs1 | 0.12 -0.29 0.10 | 0.14 0.60 -0.15 | 0.01 -0.18 0.21 | 0.03 0.02 -0.29 | 0.05 -0.05 0.09 | 0.53 -0.26 -0.35 |
| Cs2 | -6.23 -1.04 0.52 | -5.37 -1.67 2.09 | -4.56 -1.24 1.64 | 1.14 0.84 0.00 | 2.61 0.44 -1.05 | 0.35 -0.90 -0.63 |
| Cs3 | -0.69 1.07 4.34 | -0.60 -2.11 3.12 | -2.21 -1.28 2.67 | -0.08 1.86 -1.10 | 1.50 0.13 1.02 | 0.69 -2.06 0.40 |
| Cs4 | -0.14 -0.44 -3.60 | 0.50 2.50 -3.37 | 2.03 1.60 -2.51 | -0.10 -1.75 0.94 | -1.46 0.00 -1.01 | -0.60 1.80 -0.54 |
| Cs5 | 0.28 -0.47 -0.20 | -0.18 -1.05 0.18 | -0.10 0.40 -0.23 | -0.32 -0.09 0.85 | 0.01 0.11 -0.26 | -0.60 0.08 0.43 |
| Cs6 | 5.76 1.76 -0.44 | 5.31 2.69 -2.16 | 4.49 1.49 -1.61 | -1.11 -1.07 0.48 | -2.56 -0.55 0.85 | -0.25 0.80 0.48 |
| Cs7 | -2.23 1.72 -0.68 | -3.46 -1.74 0.07 | -2.79 -0.54 1.12 | 0.26 0.95 0.66 | 1.73 0.13 -0.68 | 1.96 -2.67 -0.23 |
| Cs8 | 2.61 -1.63 0.26 | 3.42 3.00 0.15 | 2.81 0.57 -1.21 | -0.23 -0.85 -0.44 | -1.77 -0.03 0.68 | -1.46 2.77 0.56 |
| Po1 | -1.05 0.46 1.60 | -1.16 -1.33 0.94 | -3.23 -0.91 1.41 | 0.54 0.29 -0.07 | 1.65 0.41 -0.86 | 0.39 -0.61 0.34 |
| Po2 | 0.39 -0.28 -1.50 | 0.62 3.48 -0.97 | 2.83 0.77 -1.36 | -0.39 -0.25 0.14 | -1.67 -0.37 0.94 | -0.40 0.09 -0.29 |
| Po3 | 1.07 -0.03 1.19 | -0.17 -1.00 1.20 | -0.75 -0.37 0.27 | -0.22 0.92 -0.32 | 0.50 -0.23 -0.19 | 0.63 -0.46 0.22 |
| Po4 | -0.92 -0.47 -1.26 | 0.11 0.87 -1.30 | 0.80 0.25 -0.35 | 0.06 -0.96 0.30 | -0.43 0.21 0.13 | -0.48 0.40 -0.34 |
| Po5 | -0.69 0.72 1.45 | -2.83 1.37 0.68 | -3.03 -0.97 1.48 | 0.55 0.32 -0.56 | 1.79 0.53 -0.85 | 1.00 -1.45 0.05 |
| Po6 | 1.15 -0.29 -1.59 | 2.18 0.73 -0.61 | 3.45 1.04 -1.55 | -0.51 -0.32 0.56 | -1.85 -0.52 0.73 | -0.67 0.93 -0.14 |
| Po7 | 0.41 0.60 0.61 | 0.20 0.31 -0.05 | -1.11 -0.21 -0.11 | -0.26 0.46 0.07 | 0.48 0.07 -0.44 | 0.31 -0.24 -0.21 |
| Po8 | -0.39 -0.78 -0.28 | -0.12 -0.44 -0.01 | 1.01 0.27 0.22 | 0.04 -0.45 0.00 | -0.44 -0.05 0.40 | -0.09 0.19 0.07 |

They add this to e, in C/m²:

```
-0.050  -0.153  -0.014  -0.011  -0.001   0.071
 0.109   0.623   0.037   0.000   0.019  -0.146
 0.009  -0.001   0.002   0.041  -0.015  -0.004
```

So the whole tensor is:

```
-0.049  -0.144  -0.019  -0.010  -0.001   0.060
 0.119   0.574   0.055  -0.001   0.020  -0.132
 0.009  -0.001   0.003   0.036  -0.013  -0.004
```

Its largest entry has a size of 0.57 ± 0.02 C/m². Worked out again, it changes by 0.018 with the Born charges raised by the program's estimate of their error.

The same shifts lower the elastic constants by ΛᵀΦ⁻¹Λ/V, from a mean of 90.5 GPa for C₁₁, C₂₂ and C₃₃ with the atoms held to 25.9. At zero field, in GPa, they are:

```
31.6   8.6   9.6   3.1   2.3   2.4
 8.6  20.3  10.3  -0.4  -0.4   2.0
 9.6  10.3  25.9   1.8   4.4  -0.2
 3.1  -0.4   1.8  12.6  -2.0  -1.7
 2.3  -0.4   4.4  -2.0   6.1   1.5
 2.4   2.0  -0.2  -1.7   1.5   8.4
```

The response to a stress is d = e C⁻¹, in pC/N:

```
 -0.33  -10.86    5.17   -1.42   -7.57   11.03
 -2.22   43.01  -19.86    5.09   30.01  -30.32
  0.12   -0.32    0.32    2.53   -1.75    0.46
```

Over all directions, the largest longitudinal coefficient, the charge on two faces for a force across them, is 49.4 ± 1.7 pC/N, along (-0.28, 0.96, -0.03). Worked out again, it changes by 0.49 with every frequency raised by 0.04%, as the tests moved the first frozen mode, with its noise added in quadrature; by 1.61 with the Born charges raised by the program's estimate of their error. In quadrature those give 1.68. The strained cells' mesh, cutoff and step weren't tested, and aren't in these error bars. In Kelvin's form, which doubles the shear constants, the lowest eigenvalue of the elastic constants is 5.8 GPa.

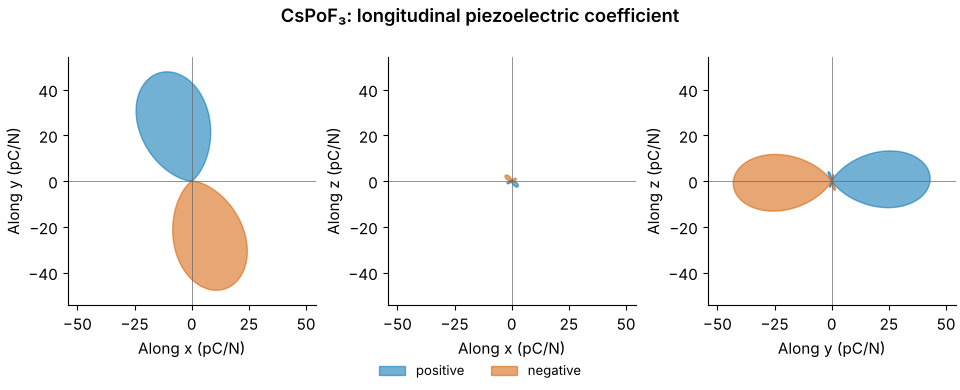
The longitudinal piezoelectric coefficient of polymorph S39 of CsPoF3 in the three Cartesian planes. The distance from the centre is its size along that direction, and the colour its sign. A plane that looks empty has almost none.

## Polarisation

The point group 1 is polar. No atom is more than 0.24 Å from a centrosymmetric arrangement in the same cell. The Born charges times the shifts from it, over the volume, give a polarisation of about 8.5 µC/cm², along (-0.27, 0.96, 0.00). That is a linear estimate, with no Berry phase along the path and no barrier, so it doesn't show that a field could reverse it.

## Second harmonics

The second-harmonic coefficients weren't calculated, since third-order perturbation theory wasn't run for this cell.

The error bars are numerical, and rounded up. They leave out the functional's own error, which is usually the larger, and all effects of temperature.

```
Our DFT code, r²SCAN+rVV10, the stress and forces of a strained cell: 40 atoms (P1 at rest), 6×5×3 k-points, 500 eV, 43 s (median of 12 runs) on one NVIDIA GB200 GPU
```

## Limits

All values are at 0 K, for a single domain.
